# Local structure and the atoms' vibrations: SrMnAg2I8, polymorph F2

The nominal charges in SrMnAg2I8 are Sr +2, Mn +4, Ag +1 and I -1.

The phonons here are calculated in the learned interatomic potential that was used for the structure search.

Total scattering and X-ray absorption fine structure see distances between atoms, blurred by vibration. Neighbours tend to move together, so the blur is less than their separate motions would give. For two atoms joined by the unit vector d, the mean square relative displacement is σ² = d·U₁·d + d·U₂·d − 2⟨(d·u₁)(d·u₂)⟩, where U is an atom's own mean square displacement and the last term is summed over all the phonons with their phases.

Polymorph F2's values are those of ordering F2-1 (P1, 24 atoms) alone. It stands for 100% of the weight at 300 K, which is its own and that of any other orderings that weren't calculated and are assigned to it. It is periodic, so disorder among the sites isn't included.

## Polymorph F2

The phonons are the learned potential's, from a supercell of 192 atoms and a mesh of 20×8×4 wave vectors. Distances are those of its static structure, with no thermal expansion.

### Near contacts

Each row is a set of contacts that symmetry makes equal, in the first shell of its two elements. Two elements are listed if their shortest distance is within 1.25 times the larger of their nearest-neighbour distances. A shell ends at the widest gap in their distances that begins within 1.35 times the shortest. σ² is in Å². The last column is the share of the two atoms' separate motion at 300 K that their moving together removes.

| Pair | Length (Å) | In the primitive cell | σ² at 20 K | σ² at 100 K | σ² at 200 K | σ² at 300 K | σ² at 450 K | σ² at 600 K | Correlation |
| --- | --- | --- | --- | --- | --- | --- | --- | --- | --- |
| Mn–I | 2.788 | 1 | 0.0027 | 0.0036 | 0.0059 | 0.0084 | 0.0123 | 0.0162 | 80% |
| Mn–I | 2.806 | 1 | 0.0028 | 0.0038 | 0.0062 | 0.0089 | 0.0130 | 0.0172 | 79% |
| Mn–I | 2.831 | 1 | 0.0029 | 0.0042 | 0.0069 | 0.0100 | 0.0147 | 0.0195 | 76% |
| Mn–I | 2.873 | 1 | 0.0032 | 0.0047 | 0.0080 | 0.0115 | 0.0170 | 0.0226 | 72% |
| Mn–I | 2.901 | 1 | 0.0038 | 0.0059 | 0.0104 | 0.0151 | 0.0224 | 0.0297 | 72% |
| Mn–I | 2.945 | 1 | 0.0042 | 0.0071 | 0.0128 | 0.0187 | 0.0278 | 0.0369 | 67% |
| Mn–I | 2.948 | 1 | 0.0041 | 0.0068 | 0.0121 | 0.0178 | 0.0264 | 0.0351 | 67% |
| Mn–I | 2.963 | 1 | 0.0042 | 0.0073 | 0.0132 | 0.0193 | 0.0287 | 0.0381 | 64% |
| Mn–I | 2.970 | 1 | 0.0043 | 0.0074 | 0.0134 | 0.0197 | 0.0292 | 0.0388 | 62% |
| Mn–I | 2.998 | 1 | 0.0046 | 0.0085 | 0.0155 | 0.0228 | 0.0339 | 0.0451 | 57% |
| Mn–I | 3.011 | 1 | 0.0049 | 0.0095 | 0.0176 | 0.0259 | 0.0385 | 0.0513 | 54% |
| Mn–I | 3.080 | 1 | 0.0054 | 0.0115 | 0.0216 | 0.0319 | 0.0476 | 0.0633 | 40% |
| Sr–I | 3.241 | 1 | 0.0027 | 0.0041 | 0.0072 | 0.0105 | 0.0155 | 0.0206 | 77% |
| Sr–I | 3.249 | 1 | 0.0028 | 0.0042 | 0.0074 | 0.0107 | 0.0159 | 0.0211 | 78% |
| Sr–I | 3.305 | 1 | 0.0030 | 0.0050 | 0.0090 | 0.0131 | 0.0195 | 0.0259 | 72% |
| Sr–I | 3.310 | 1 | 0.0030 | 0.0051 | 0.0091 | 0.0134 | 0.0198 | 0.0264 | 71% |
| Sr–I | 3.313 | 1 | 0.0031 | 0.0051 | 0.0092 | 0.0134 | 0.0199 | 0.0265 | 73% |
| Sr–I | 3.320 | 1 | 0.0031 | 0.0053 | 0.0094 | 0.0138 | 0.0205 | 0.0272 | 71% |
| Sr–I | 3.331 | 1 | 0.0032 | 0.0055 | 0.0099 | 0.0146 | 0.0217 | 0.0288 | 71% |
| Sr–I | 3.334 | 1 | 0.0032 | 0.0055 | 0.0100 | 0.0146 | 0.0217 | 0.0289 | 69% |
| Sr–I | 3.334 | 1 | 0.0032 | 0.0057 | 0.0103 | 0.0151 | 0.0224 | 0.0298 | 68% |
| Sr–I | 3.348 | 1 | 0.0033 | 0.0058 | 0.0105 | 0.0154 | 0.0229 | 0.0305 | 66% |
| Sr–I | 3.354 | 1 | 0.0033 | 0.0059 | 0.0108 | 0.0158 | 0.0235 | 0.0313 | 69% |
| Sr–I | 3.382 | 1 | 0.0035 | 0.0067 | 0.0123 | 0.0181 | 0.0270 | 0.0359 | 62% |
| Sr–I | 3.628 | 1 | 0.0055 | 0.0148 | 0.0284 | 0.0423 | 0.0632 | 0.0842 | 21% |
| Sr–I | 3.649 | 1 | 0.0061 | 0.0169 | 0.0327 | 0.0487 | 0.0728 | 0.0970 | 23% |
| Sr–I | 3.656 | 1 | 0.0054 | 0.0147 | 0.0283 | 0.0421 | 0.0629 | 0.0838 | 19% |
| Sr–I | 3.748 | 1 | 0.0076 | 0.0237 | 0.0463 | 0.0692 | 0.1036 | 0.1380 | 5% |
| Ag–Ag | 3.270 | 1 | 0.0139 | 0.0566 | 0.1122 | 0.1680 | 0.2518 | 0.3357 | −15% |
| Ag–I | 2.727 | 1 | 0.0022 | 0.0031 | 0.0053 | 0.0077 | 0.0114 | 0.0151 | 88% |
| Ag–I | 2.740 | 1 | 0.0023 | 0.0033 | 0.0056 | 0.0081 | 0.0120 | 0.0159 | 86% |
| Ag–I | 2.757 | 1 | 0.0023 | 0.0035 | 0.0059 | 0.0086 | 0.0127 | 0.0169 | 86% |
| Ag–I | 2.800 | 1 | 0.0028 | 0.0051 | 0.0092 | 0.0135 | 0.0201 | 0.0267 | 86% |
| Ag–I | 2.816 | 1 | 0.0032 | 0.0068 | 0.0127 | 0.0188 | 0.0279 | 0.0372 | 81% |
| Ag–I | 2.825 | 1 | 0.0027 | 0.0047 | 0.0085 | 0.0124 | 0.0184 | 0.0245 | 80% |
| Ag–I | 2.848 | 1 | 0.0031 | 0.0059 | 0.0108 | 0.0159 | 0.0237 | 0.0315 | 80% |
| Ag–I | 2.848 | 1 | 0.0031 | 0.0060 | 0.0111 | 0.0163 | 0.0243 | 0.0323 | 71% |
| Ag–I | 2.876 | 1 | 0.0033 | 0.0064 | 0.0118 | 0.0174 | 0.0259 | 0.0344 | 82% |
| Ag–I | 2.899 | 1 | 0.0038 | 0.0083 | 0.0155 | 0.0230 | 0.0343 | 0.0457 | 79% |
| Ag–I | 2.929 | 1 | 0.0039 | 0.0088 | 0.0166 | 0.0247 | 0.0368 | 0.0490 | 64% |
| Ag–I | 2.935 | 1 | 0.0038 | 0.0087 | 0.0164 | 0.0244 | 0.0364 | 0.0484 | 66% |
| Ag–I | 2.960 | 1 | 0.0040 | 0.0089 | 0.0168 | 0.0250 | 0.0373 | 0.0496 | 76% |
| Ag–I | 2.973 | 1 | 0.0068 | 0.0225 | 0.0440 | 0.0657 | 0.0983 | 0.1310 | 80% |
| Ag–I | 2.986 | 1 | 0.0047 | 0.0123 | 0.0236 | 0.0350 | 0.0524 | 0.0697 | 57% |
| Ag–I | 3.031 | 1 | 0.0063 | 0.0192 | 0.0373 | 0.0557 | 0.0834 | 0.1111 | 47% |
| Ag–I | 3.118 | 1 | 0.0057 | 0.0168 | 0.0325 | 0.0485 | 0.0726 | 0.0967 | 46% |
| Ag–I | 3.360 | 1 | 0.0075 | 0.0250 | 0.0490 | 0.0732 | 0.1095 | 0.1460 | 30% |
| I–I | 2.823 | 1 | 0.0020 | 0.0031 | 0.0054 | 0.0078 | 0.0116 | 0.0153 | 92% |
| I–I | 2.835 | 1 | 0.0021 | 0.0036 | 0.0062 | 0.0091 | 0.0135 | 0.0179 | 91% |
| I–I | 3.020 | 1 | 0.0033 | 0.0076 | 0.0144 | 0.0213 | 0.0318 | 0.0423 | 78% |
| I–I | 3.034 | 1 | 0.0031 | 0.0066 | 0.0123 | 0.0182 | 0.0272 | 0.0361 | 80% |

Where a shell is narrow, a measurement sees its thermal σ² and the static variance of its lengths added together. By kind, and split at any gap of over 0.2 Å, these are:

| Pair | Contacts in the primitive cell | Mean length (Å) | Static variance (Å²) | Thermal σ² at 20 K (Å²) | At 300 K | Range of lengths (Å) | Range of σ² at 300 K |
| --- | --- | --- | --- | --- | --- | --- | --- |
| Mn–I | 12 | 2.926 | 0.0072 | 0.0039 | 0.0175 | 2.788 to 3.080 | 0.0084 to 0.0319 |
| Sr–I from 3.24 Å | 12 | 3.318 | 0.0015 | 0.0031 | 0.0141 | 3.241 to 3.382 | 0.0105 to 0.0181 |
| Sr–I from 3.63 Å | 4 | 3.670 | 0.0021 | 0.0061 | 0.0506 | 3.628 to 3.748 | 0.0421 to 0.0692 |
| Ag–Ag | 1 | 3.270 | 0.0000 | 0.0139 | 0.1680 | 3.270 to 3.270 | 0.1680 to 0.1680 |
| Ag–I from 2.73 Å | 17 | 2.886 | 0.0109 | 0.0038 | 0.0247 | 2.727 to 3.118 | 0.0077 to 0.0657 |
| Ag–I from 3.36 Å | 1 | 3.360 | 0.0000 | 0.0075 | 0.0732 | 3.360 to 3.360 | 0.0732 to 0.0732 |
| I–I | 4 | 2.928 | 0.0098 | 0.0026 | 0.0141 | 2.823 to 3.034 | 0.0078 to 0.0213 |

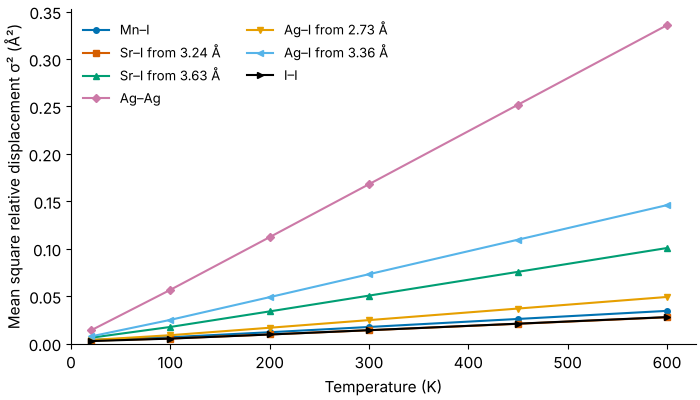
The mean σ² of each kind of near contact in F2. A stiff bond has a small value that rises slowly.

### Pair distribution

Every pair within 13.5 Å adds a Gaussian of variance σ² at its distance. With ρᵢⱼ(r) the pairs of two elements per Å and per atom, each counted from both of its atoms, ρ the atoms per Å³ and w an element's weight, G(r) = Σ wᵢ·wⱼ·ρᵢⱼ(r)/(⟨w⟩²·r) − 4πr·ρ. Here ρ = 1/35.403. For X-rays w is taken as the atomic number, and for neutrons it is the natural element's scattering length in pymatgen's table. That length is negative for Mn, whose pairs with the other elements give negative peaks. At 300 K, in 1/Å²:

| r (Å) | X-rays | neutrons |
| --- | --- | --- |
| 1.20 | −0.43 | −0.43 |
| 1.30 | −0.46 | −0.46 |
| 1.40 | −0.50 | −0.50 |
| 1.50 | −0.53 | −0.53 |
| 1.60 | −0.57 | −0.57 |
| 1.70 | −0.60 | −0.60 |
| 1.80 | −0.64 | −0.64 |
| 1.90 | −0.67 | −0.67 |
| 2.00 | −0.71 | −0.71 |
| 2.10 | −0.74 | −0.74 |
| 2.20 | −0.78 | −0.78 |
| 2.30 | −0.81 | −0.81 |
| 2.40 | −0.84 | −0.83 |
| 2.50 | −0.82 | −0.80 |
| 2.60 | −0.53 | −0.53 |
| 2.70 | 0.33 | 0.10 |
| 2.80 | 1.10 | 0.36 |
| 2.90 | 0.93 | 0.00 |
| 3.00 | 0.35 | −0.35 |
| 3.10 | −0.04 | −0.28 |
| 3.20 | −0.07 | 0.30 |
| 3.30 | −0.03 | 0.72 |
| 3.40 | −0.30 | 0.36 |
| 3.50 | −0.66 | −0.28 |
| 3.60 | −0.78 | −0.55 |
| 3.70 | −0.61 | −0.43 |
| 3.80 | −0.14 | 0.03 |
| 3.90 | 0.59 | 0.76 |
| 4.00 | 1.32 | 1.51 |
| 4.10 | 1.68 | 1.92 |
| 4.20 | 1.61 | 1.93 |
| 4.30 | 1.34 | 1.79 |
| 4.40 | 1.05 | 1.55 |
| 4.50 | 0.67 | 1.11 |
| 4.60 | 0.26 | 0.55 |
| 4.70 | −0.07 | 0.04 |
| 4.80 | −0.27 | −0.35 |
| 4.90 | −0.40 | −0.63 |
| 5.00 | −0.51 | −0.87 |
| 5.10 | −0.62 | −1.06 |
| 5.20 | −0.73 | −1.18 |
| 5.30 | −0.82 | −1.16 |
| 5.40 | −0.84 | −0.97 |
| 5.50 | −0.74 | −0.62 |
| 5.60 | −0.53 | −0.19 |
| 5.70 | −0.28 | 0.16 |
| 5.80 | −0.08 | 0.34 |
| 5.90 | −0.05 | 0.25 |
| 6.00 | −0.15 | −0.01 |
| 6.10 | −0.22 | −0.22 |
| 6.20 | −0.18 | −0.32 |
| 6.30 | −0.09 | −0.35 |
| 6.40 | −0.03 | −0.39 |
| 6.50 | −0.04 | −0.43 |
| 6.60 | −0.08 | −0.45 |
| 6.70 | −0.08 | −0.39 |
| 6.80 | 0.02 | −0.20 |
| 6.90 | 0.22 | 0.17 |
| 7.00 | 0.44 | 0.62 |
| 7.10 | 0.61 | 0.98 |
| 7.20 | 0.71 | 1.17 |
| 7.30 | 0.74 | 1.19 |
| 7.40 | 0.69 | 1.05 |
| 7.50 | 0.54 | 0.77 |
| 7.60 | 0.30 | 0.39 |
| 7.70 | 0.06 | 0.01 |
| 7.80 | −0.10 | −0.27 |
| 7.90 | −0.18 | −0.40 |
| 8.00 | −0.20 | −0.41 |

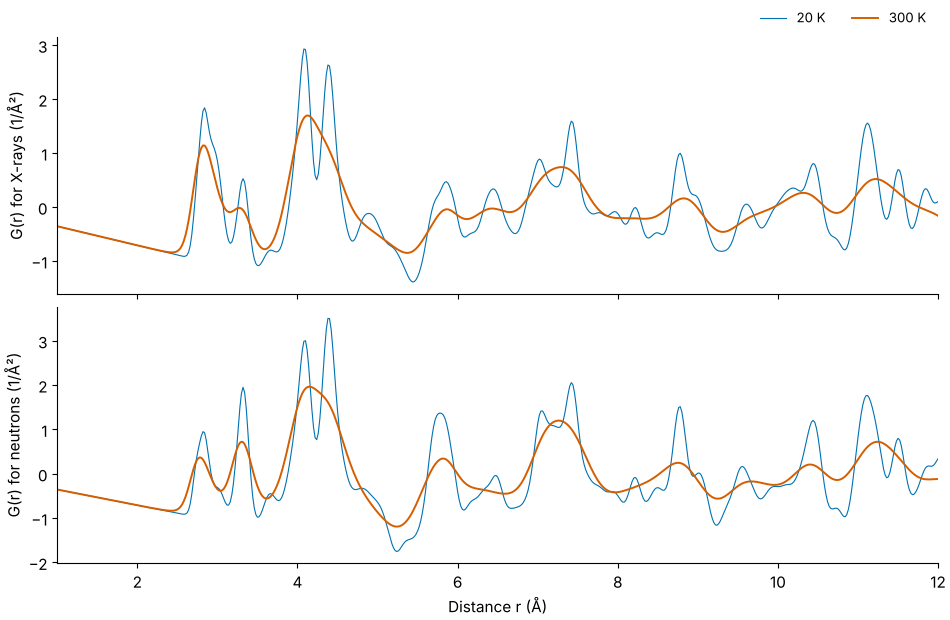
The reduced pair distribution function of F2 at 20 and 300 K, weighted for X-rays and for neutrons. The peaks' widths come from harmonic vibration alone, with no instrument's blur.

### Kinetic energies and isotopes

An atom's kinetic energy K is half of its share of every mode's energy, and its mean force constant is its mass times its mean square angular frequency. K exceeds the classical 3kT/2 by an amount that, when hot, goes as the force constant over the mass, so among one element's sites the stiffest draws the heavy isotopes most. Modes too soft to count elsewhere are given their classical energy here. For a nominal isotope one unit heavier than the element's mean mass m, whether or not it has one, ln β = (K/kT − 3/2)/(m + 1), to first order in the mass. For the first site below at 300 K that is (40.009/25.852 − 1.5)/(54.94 + 1) = 0.85×10⁻³. Between two phases at equilibrium the difference of their 1000 ln β is the vibrational part of the fractionation, per thousand. In the heaviest elements the nucleus's size matters more.

| Element | Atoms | Nearest neighbour (Å) | K at 20 K (meV) | K at 300 K | K at 600 K | Force constant (N/m) | 1000 ln β at 300 K | At 600 K |
| --- | --- | --- | --- | --- | --- | --- | --- | --- |
| Mn | 1 | 2.806 | 11.265 | 40.009 | 78.176 | 54 | 0.85 | 0.21 |
| Mn | 1 | 2.788 | 11.350 | 40.057 | 78.200 | 56 | 0.88 | 0.22 |
| Sr | 1 | 3.305 | 9.353 | 39.609 | 77.974 | 58 | 0.36 | 0.09 |
| Sr | 1 | 3.241 | 9.359 | 39.626 | 77.982 | 59 | 0.37 | 0.09 |
| Ag | 1 | 2.727 | 6.755 | 39.285 | 77.811 | 44 | 0.18 | 0.05 |
| Ag | 1 | 2.825 | 6.223 | 39.172 | 77.753 | 34 | 0.14 | 0.04 |
| Ag | 1 | 2.899 | 5.709 | 39.088 | 77.711 | 27 | 0.11 | 0.03 |
| Ag | 1 | 2.740 | 6.818 | 39.295 | 77.816 | 44 | 0.18 | 0.05 |
| I | 1 | 2.757 | 7.761 | 39.379 | 77.858 | 61 | 0.18 | 0.05 |
| I | 1 | 2.727 | 7.882 | 39.391 | 77.864 | 62 | 0.19 | 0.05 |
| I | 1 | 2.823 | 6.537 | 39.223 | 77.779 | 45 | 0.13 | 0.03 |
| I | 1 | 2.825 | 7.246 | 39.278 | 77.807 | 50 | 0.15 | 0.04 |
| I | 1 | 2.806 | 7.273 | 39.295 | 77.815 | 52 | 0.16 | 0.04 |
| I | 1 | 2.929 | 6.974 | 39.241 | 77.788 | 47 | 0.14 | 0.04 |
| I | 1 | 2.823 | 7.508 | 39.362 | 77.849 | 59 | 0.18 | 0.04 |
| I | 1 | 2.935 | 7.439 | 39.295 | 77.815 | 52 | 0.16 | 0.04 |
| I | 1 | 2.831 | 7.423 | 39.309 | 77.822 | 54 | 0.16 | 0.04 |
| I | 1 | 2.873 | 7.620 | 39.337 | 77.836 | 56 | 0.17 | 0.04 |
| I | 1 | 2.740 | 7.842 | 39.383 | 77.859 | 61 | 0.18 | 0.05 |
| I | 1 | 2.800 | 7.719 | 39.369 | 77.852 | 60 | 0.18 | 0.04 |
| I | 1 | 2.848 | 6.853 | 39.223 | 77.779 | 45 | 0.13 | 0.03 |
| I | 1 | 2.788 | 7.327 | 39.305 | 77.820 | 53 | 0.16 | 0.04 |
| I | 1 | 2.835 | 7.741 | 39.392 | 77.865 | 62 | 0.19 | 0.05 |
| I | 1 | 2.835 | 6.954 | 39.259 | 77.797 | 49 | 0.15 | 0.04 |

## Limits

As a test, six supercells were drawn from the harmonic phonons' own distribution of displacements, with zero-point motion. This is the rms force that the harmonic constants miss in them, as a share of the whole, at the first of 100, 300 and 600 K where it passes 40%. A large share need not shift an element's mean frequency much.

| T (K) | All atoms of F2 | Mn | Sr | Ag | I |
| --- | --- | --- | --- | --- | --- |
| 100 | 30% | 25% | 19% | 45% | 28% |
| 300 | 48% | 40% | 33% | 67% | 43% |

The motion is harmonic, so the peaks are symmetric. These values have no error bar of their own. With the force constants interpolated between the supercell's own wave vectors, F2 has imaginary modes down to 0.28i THz, which are left out of any sum that meets them. At q = (0, 0, 1/2) in the conventional cell's reciprocal axes, interpolation gives 0.28i THz, and a supercell that holds that wave vector gives 0.23 THz. So that mode is an artefact of the interpolation. The potential has no spins, so magnetic order, its heat capacity and its coupling to the lattice are left out. In F2 48% of the rms force at 300 K isn't harmonic, so its values at that temperature and above are rough. For Ag in F2 45% of the rms force isn't harmonic at 100 K, so that element's motion is rough from there. No separate long-range electric term is added to the phonons, so the splitting of longitudinal from transverse optical modes is missing at Γ and rough near it.
